# Electron–phonon coupling and superconductivity: BaReMo5, polymorph F1

BaReMo5 is treated as an alloy, with no charges.

## Electron–phonon coupling and superconductivity of BaReMo5 in polymorph F1

Structure: F1-1 (P4mm), 42 atoms, which stands for 65% of the polymorph's weight at 300 K; these results are for that ordering alone

Phonons scatter a metal's electrons between states at the Fermi level, and the strength λ of that scattering sets their extra mass and whether they pair. It is λ = N Σ ⟨|∂H/∂q|²⟩/ω², summed over the modes of a supercell, where N is its density of states for one spin, q is a mode's mass-weighted amplitude, and the mean is over pairs of states at the Fermi level.

The modes are sorted by frequency into groups. A group's modes are displaced together, each by A/ω with a random sign, so that the mean square change ΔH of the Hamiltonian is A² times the group's sum, apart from cross terms that average out over patterns of signs. A is set so that no atom moves by more than 0.04 Å. VASP calculates each arrangement forward and reversed. Its Hamiltonian is rebuilt among the states at rest within 2 eV of the Fermi level, from its levels and the overlaps of the smooth orbitals, and ΔH is half the difference of the two.

Gaussians stand for the Fermi surface, and their width is their standard deviation. S is the weighted sum of |ΔH|² over pairs of different states, and P their weight. Pairs that lie too close in wave vector for the supercell to tell apart have the rest of the weight, n² − P, where n is the mesh's own density of states. They take D, the variance of the states' own shifts. So the mean square is [S + (n² − P) D]/n², or S/P where P exceeds n².

The modes are those of the learned potential PET-MAD. The same runs correct their stiffness: r is DFT's restoring work on a group, −Σ F·u over the atoms' forces and displacements, over the potential's, which is A² for each mode. A group's coupling is then λ = N × mean square/(A² r), and its frequency is the potential's times √r.

### The density of states

The electron density of the primitive cell of 42 atoms was converged on a mesh of 6×6×1, in r²SCAN+rVV10:

```
ENCUT = 500
EDIFF = 1.26e-05
NBANDS = 323
ISMEAR = 0
SIGMA = 0.15
METAGGA = R2SCAN
LUSE_VDW = True
BPARAM = 11.95
CPARAM = 0.0093
ISYM = -1
```

```
       N       E                     dE             d eps       ncg     rms          rms(c)
DAV:   1    -0.128231278004E+04   -0.12823E+04   -0.72130E-04 14100   0.693E-02    0.971E-02
DAV:   2    -0.128231268505E+04    0.94983E-04   -0.24186E-04 10900   0.414E-02    0.809E-02
DAV:   3    -0.128231268182E+04    0.32359E-05   -0.40596E-05  9010   0.206E-02    0.788E-02
DAV:   4    -0.128231267992E+04    0.18946E-05   -0.12005E-05  8310   0.145E-02    0.778E-02
DAV:   5    -0.128231267740E+04    0.25246E-05   -0.11292E-05  8160   0.166E-02    0.706E-02
DAV:   6    -0.128231268047E+04   -0.30760E-05   -0.51264E-05 10060   0.198E-02    0.429E-02
DAV:   7    -0.128231267879E+04    0.16883E-05   -0.11203E-05  7980   0.215E-02    0.215E-02
DAV:   8    -0.128231267636E+04    0.24262E-05   -0.55932E-06  7740   0.139E-02
   1 F= -.12823127E+04 E0= -.12820913E+04  d E =-.442733E+00
 E-fermi :   9.1426
```

With that density and the kinetic-energy density held, the levels were found again on a mesh of 11×11×1, where the electrons fill them to 9.1305 eV. That mesh gives:

| Gaussians' width (eV) | States per eV, spin and cell at the Fermi level |
| --- | --- |
| 0.05 | 19.7588 |
| 0.1 | 18.5381 |
| 0.15 | 17.8955 |
| 0.2 | 17.5822 |
| 0.3 | 17.3689 |

With Gaussians of 0.1 eV, from −1 to +1 eV about the Fermi level in steps of 0.05 eV, it is:

```
12.200 12.181 12.380 12.713 12.934 12.878 12.668 12.567 12.683 12.891 12.993 12.896 12.642 12.366 12.227 12.333 12.739 13.545 14.876 16.667 18.538 19.986 20.735 20.897 20.822 20.835 21.049 21.326 21.438 21.357 21.339 21.613 22.080 22.471 22.709 22.965 23.411 24.069 24.840 25.559 26.088
```

λ and the Sommerfeld coefficient take the density of states at 0.05 eV, 0.941 per eV and atom, the narrowest width that agrees within a tenth with the 0.932 of the carriers' calculation, which interpolates the bands and smears them as at 300 K. Their difference is taken as its error, which that choice keeps under a tenth.

### The main supercell, of 42 atoms

Its vectors are 4.42, 4.42 and 46.57 Å long. The potential's phonons, in THz, are:

```
0.40 0.46 0.46 0.49 0.49 0.80 0.89 0.90 0.96 0.96 1.00 1.31 1.32 1.40 1.41 1.56
1.60 1.60 1.73 1.78 1.79 1.96 1.96 2.16 2.19 2.20 2.37 2.52 2.54 2.62 2.68 2.78
2.79 2.81 2.92 3.00 3.02 3.12 3.26 3.27 3.33 3.38 3.39 3.50 3.69 3.71 3.78 3.83
3.85 3.85 3.87 3.90 3.92 4.19 4.25 4.25 4.26 4.32 4.33 4.33 4.41 4.43 4.45 4.48
4.49 4.50 4.52 4.59 4.60 4.61 4.62 4.68 4.74 4.77 4.79 4.83 4.86 4.86 4.87 4.87
4.96 5.09 5.09 5.13 5.20 5.23 5.23 5.35 5.41 5.41 5.42 5.52 5.57 5.57 5.77 5.79
5.80 5.85 5.89 5.91 5.94 5.95 6.06 6.06 6.07 6.11 6.28 6.40 6.40 6.48 6.51 6.51
6.57 6.63 6.63 6.71 6.72 6.84 6.85 6.93 6.94 6.99 7.10
```

| Group | Modes | From (THz) | To (THz) | Geometric mean (THz) | Share on Mo | Share on Ba | Share on Re |
| --- | --- | --- | --- | --- | --- | --- | --- |
| 1 | 11 | 0.40 | 1.00 | 0.67 | 0.27 | 0.57 | 0.16 |
| 2 | 12 | 1.31 | 1.96 | 1.60 | 0.25 | 0.62 | 0.13 |
| 3 | 21 | 2.16 | 3.50 | 2.82 | 0.48 | 0.18 | 0.35 |
| 4 | 40 | 3.69 | 5.13 | 4.42 | 0.86 | 0.00 | 0.14 |
| 5 | 39 | 5.20 | 7.10 | 6.09 | 0.97 | 0.00 | 0.03 |

At rest, on a 6×6×1 mesh of 18 distinct wave vectors, VASP gave the lines below. Each batch of displaced runs had its own run at rest, so n and P can differ in their last digits from those shown.

```
       N       E                     dE             d eps       ncg     rms          rms(c)
DAV:   1    -0.244489210939E+04   -0.24449E+04   -0.39681E+03 20370   0.209E+02    0.410E+02
DAV:   2    -0.172561536785E+04    0.71928E+03   -0.15902E+04 19945   0.173E+02    0.181E+02
DAV:   3    -0.124685779716E+04    0.47876E+03   -0.44061E+03 20860   0.222E+02    0.100E+02
DAV:   4    -0.145255532083E+04   -0.20570E+03   -0.31659E+03 21270   0.142E+02    0.108E+02
DAV:   5    -0.126810034653E+04    0.18445E+03   -0.10947E+03 21570   0.109E+02    0.121E+02
DAV:   6    -0.129001400369E+04   -0.21914E+02   -0.37752E+02 20320   0.486E+01    0.132E+02
DAV:   7    -0.129734332429E+04   -0.73293E+01   -0.12668E+02 22110   0.310E+01    0.105E+02
DAV:   8    -0.130282034284E+04   -0.54770E+01   -0.43894E+01 20670   0.140E+01    0.115E+02
DAV:   9    -0.130674705849E+04   -0.39267E+01   -0.19951E+01 21480   0.989E+00    0.115E+02
DAV:  10    -0.130751820542E+04   -0.77115E+00   -0.16947E+01 19560   0.110E+01    0.119E+02
DAV:  11    -0.130678564347E+04    0.73256E+00   -0.75162E+00 20640   0.641E+00    0.118E+02
DAV:  12    -0.130204797629E+04    0.47377E+01   -0.98770E+00 19080   0.835E+00    0.122E+02
DAV:  13    -0.130601292550E+04   -0.39649E+01   -0.61885E+00 18740   0.692E+00    0.113E+02
DAV:  14    -0.130952286168E+04   -0.35099E+01   -0.94043E+00 18570   0.788E+00    0.133E+02
DAV:  15    -0.130802807611E+04    0.14948E+01   -0.63809E+00 19170   0.113E+01    0.151E+02
DAV:  16    -0.130614772184E+04    0.18804E+01   -0.49623E+00 18920   0.653E+00    0.168E+02
DAV:  17    -0.130087688507E+04    0.52708E+01   -0.70800E+00 18050   0.960E+00    0.177E+02
DAV:  18    -0.129484551589E+04    0.60314E+01   -0.12762E+01 20630   0.870E+00    0.151E+02
DAV:  19    -0.128867362519E+04    0.61719E+01   -0.15209E+01 17600   0.707E+00    0.124E+02
DAV:  20    -0.129148655369E+04   -0.28129E+01   -0.71782E+00 18510   0.789E+00    0.132E+02
DAV:  21    -0.129904906308E+04   -0.75625E+01   -0.12188E+01 20130   0.784E+00    0.172E+02
DAV:  22    -0.129833358870E+04    0.71547E+00   -0.54325E+00 19560   0.583E+00    0.181E+02
DAV:  23    -0.129464195431E+04    0.36916E+01   -0.94713E+00 19670   0.529E+00    0.158E+02
DAV:  24    -0.129127598536E+04    0.33660E+01   -0.57330E+00 18470   0.755E+00    0.111E+02
DAV:  25    -0.129160778321E+04   -0.33180E+00   -0.10318E+00 19740   0.285E+00    0.115E+02
DAV:  26    -0.129009326931E+04    0.15145E+01   -0.20764E+00 19450   0.362E+00    0.997E+01
DAV:  27    -0.128915847582E+04    0.93479E+00   -0.16725E+00 19800   0.363E+00    0.979E+01
DAV:  28    -0.128738628964E+04    0.17722E+01   -0.20193E+00 18390   0.394E+00    0.873E+01
DAV:  29    -0.128459162527E+04    0.27947E+01   -0.37825E+00 19000   0.488E+00    0.704E+01
DAV:  30    -0.128497247194E+04   -0.38085E+00   -0.62418E-01 20200   0.247E+00    0.679E+01
DAV:  31    -0.128466462203E+04    0.30785E+00   -0.17951E-01 21340   0.100E+00    0.668E+01
DAV:  32    -0.128385047275E+04    0.81415E+00   -0.47432E-01 18970   0.174E+00    0.587E+01
DAV:  33    -0.128299555596E+04    0.85492E+00   -0.11042E+00 18010   0.352E+00    0.450E+01
DAV:  34    -0.128267669154E+04    0.31886E+00   -0.59457E-01 21460   0.235E+00    0.363E+01
DAV:  35    -0.128270477082E+04   -0.28079E-01   -0.87776E-02 20190   0.105E+00    0.340E+01
DAV:  36    -0.128266202962E+04    0.42741E-01   -0.35761E-02 20150   0.605E-01    0.337E+01
DAV:  37    -0.128237011117E+04    0.29192E+00   -0.10915E+00 17780   0.378E+00    0.246E+01
DAV:  38    -0.128239500051E+04   -0.24889E-01   -0.19269E-01 20530   0.143E+00    0.223E+01
DAV:  39    -0.128240573848E+04   -0.10738E-01   -0.34286E-02 21080   0.688E-01    0.229E+01
DAV:  40    -0.128240706169E+04   -0.13232E-02   -0.87461E-03 19860   0.251E-01    0.228E+01
DAV:  41    -0.128240672143E+04    0.34025E-03   -0.33924E-03 20130   0.180E-01    0.230E+01
DAV:  42    -0.128235967432E+04    0.47047E-01   -0.62184E-02 16855   0.773E-01    0.226E+01
DAV:  43    -0.128243465931E+04   -0.74985E-01   -0.54331E-01 17510   0.242E+00    0.214E+01
DAV:  44    -0.128243616172E+04   -0.15024E-02   -0.14214E-01 21490   0.132E+00    0.207E+01
DAV:  45    -0.128242513080E+04    0.11031E-01   -0.33522E-02 19760   0.610E-01    0.215E+01
DAV:  46    -0.128240081351E+04    0.24317E-01   -0.50836E-02 19675   0.729E-01    0.210E+01
DAV:  47    -0.128239146868E+04    0.93448E-02   -0.30695E-01 17680   0.173E+00    0.224E+01
DAV:  48    -0.128240271816E+04   -0.11249E-01   -0.15530E-01 20625   0.892E-01    0.210E+01
DAV:  49    -0.128239174152E+04    0.10977E-01   -0.35016E-02 18510   0.775E-01    0.197E+01
DAV:  50    -0.128238398972E+04    0.77518E-02   -0.18730E-02 21070   0.530E-01    0.182E+01
DAV:  51    -0.128237861374E+04    0.53760E-02   -0.88397E-03 21290   0.321E-01    0.170E+01
DAV:  52    -0.128243972265E+04   -0.61109E-01   -0.37026E-01 17410   0.254E+00    0.123E+01
DAV:  53    -0.128238604975E+04    0.53673E-01   -0.14318E-01 20560   0.170E+00    0.138E+01
DAV:  54    -0.128235131629E+04    0.34733E-01   -0.85806E-02 20250   0.123E+00    0.154E+01
DAV:  55    -0.128234862882E+04    0.26875E-02   -0.79341E-02 21000   0.106E+00    0.183E+01
DAV:  56    -0.128233671735E+04    0.11911E-01   -0.56999E-02 21830   0.675E-01    0.190E+01
DAV:  57    -0.128235503202E+04   -0.18315E-01   -0.79918E-02 19660   0.107E+00    0.224E+01
DAV:  58    -0.128233559105E+04    0.19441E-01   -0.43286E-02 19730   0.919E-01    0.207E+01
DAV:  59    -0.128233081837E+04    0.47727E-02   -0.14484E-02 22000   0.405E-01    0.192E+01
DAV:  60    -0.128232971086E+04    0.11075E-02   -0.59742E-03 20500   0.273E-01    0.180E+01
DAV:  61    -0.128232708895E+04    0.26219E-02   -0.56567E-03 20710   0.273E-01    0.165E+01
DAV:  62    -0.128232739169E+04   -0.30275E-03   -0.31849E-03 18060   0.247E-01    0.167E+01
DAV:  63    -0.128232584616E+04    0.15455E-02   -0.21289E-03 18930   0.203E-01    0.158E+01
DAV:  64    -0.128232462602E+04    0.12201E-02   -0.16660E-03 18850   0.142E-01    0.149E+01
DAV:  65    -0.128232350573E+04    0.11203E-02   -0.90443E-04 19590   0.105E-01    0.141E+01
DAV:  66    -0.128232255205E+04    0.95368E-03   -0.96062E-04 19460   0.106E-01    0.132E+01
DAV:  67    -0.128233543747E+04   -0.12885E-01   -0.32829E-02 17340   0.595E-01    0.188E+01
DAV:  68    -0.128233526324E+04    0.17424E-03   -0.70498E-03 21660   0.329E-01    0.191E+01
DAV:  69    -0.128233664288E+04   -0.13796E-02   -0.22930E-03 20640   0.200E-01    0.192E+01
DAV:  70    -0.128233668274E+04   -0.39854E-04   -0.53021E-04 19880   0.796E-02    0.193E+01
DAV:  71    -0.128233625315E+04    0.42959E-03   -0.19637E-04 17250   0.481E-02    0.191E+01
DAV:  72    -0.128233196004E+04    0.42931E-02   -0.28111E-03 18630   0.233E-01    0.178E+01
DAV:  73    -0.128232694351E+04    0.50165E-02   -0.49731E-03 18820   0.256E-01    0.155E+01
DAV:  74    -0.128232402269E+04    0.29208E-02   -0.36798E-03 20310   0.214E-01    0.138E+01
DAV:  75    -0.128232005713E+04    0.39656E-02   -0.44022E-03 19150   0.228E-01    0.110E+01
DAV:  76    -0.128231701883E+04    0.30383E-02   -0.62700E-03 19550   0.256E-01    0.809E+00
DAV:  77    -0.128231864275E+04   -0.16239E-02   -0.66505E-02 17730   0.905E-01    0.559E+00
DAV:  78    -0.128231907666E+04   -0.43391E-03   -0.12441E-02 22020   0.378E-01    0.546E+00
DAV:  79    -0.128231756028E+04    0.15164E-02   -0.17960E-03 19430   0.206E-01    0.473E+00
DAV:  80    -0.128231447616E+04    0.30841E-02   -0.60059E-03 18090   0.321E-01    0.323E+00
DAV:  81    -0.128231336350E+04    0.11127E-02   -0.47788E-03 18910   0.255E-01    0.160E+00
DAV:  82    -0.128231278323E+04    0.58027E-03   -0.68206E-03 17380   0.349E-01    0.812E-01
DAV:  83    -0.128231276424E+04    0.18990E-04   -0.15672E-03 21870   0.169E-01    0.599E-01
DAV:  84    -0.128231279541E+04   -0.31166E-04   -0.59319E-04 20580   0.969E-02    0.422E-01
DAV:  85    -0.128231277978E+04    0.15624E-04   -0.56064E-04 20490   0.849E-02    0.332E-01
DAV:  86    -0.128231275581E+04    0.23973E-04   -0.20406E-04 19670   0.589E-02    0.267E-01
DAV:  87    -0.128231274292E+04    0.12892E-04   -0.25193E-04 18210   0.726E-02    0.291E-01
DAV:  88    -0.128231271956E+04    0.23361E-04   -0.10206E-04 17630   0.503E-02    0.240E-01
DAV:  89    -0.128231270009E+04    0.19468E-04   -0.55690E-05 14420   0.326E-02    0.173E-01
DAV:  90    -0.128231268870E+04    0.11393E-04   -0.19094E-05 10000   0.214E-02    0.151E-01
DAV:  91    -0.128231268230E+04    0.63973E-05   -0.30890E-05 13390   0.183E-02    0.123E-01
DAV:  92    -0.128231268026E+04    0.20391E-05   -0.13559E-05  9080   0.198E-02
   1 F= -.12823127E+04 E0= -.12820913E+04  d E =-.442738E+00
 E-fermi :   9.1427
```

The root mean square force is 0.036 eV/Å. The levels within 0.45 eV of the Fermi level, measured from it, are:

```
(0.083, −0.417, 0): −0.299 0.004 0.016 0.036 0.110 0.230 0.288 0.423
(0.083, −0.25, 0): −0.424 −0.386 −0.348 −0.077 −0.034 0.053 0.076 0.140 0.209 0.221 0.252 0.257 0.357 0.407
(0.083, −0.083, 0): −0.427 −0.414 −0.390 −0.328 −0.175 −0.026 −0.015 −0.007 0.048 0.094 0.188 0.207 0.248 0.318 0.350 0.444
(0.083, 0.083, 0): −0.427 −0.414 −0.390 −0.328 −0.175 −0.026 −0.015 −0.007 0.048 0.094 0.188 0.207 0.248 0.318 0.350 0.444
(0.083, 0.25, 0): −0.424 −0.386 −0.348 −0.077 −0.034 0.053 0.076 0.140 0.209 0.221 0.252 0.257 0.357 0.407
(0.083, 0.417, 0): −0.299 0.004 0.016 0.036 0.110 0.230 0.288 0.423
(0.25, −0.417, 0): −0.415 −0.383 −0.371 −0.352 −0.292 −0.089 −0.055 −0.034 0.057 0.098 0.113 0.140 0.143 0.157 0.210 0.280 0.297 0.315 0.348 0.367 0.410 0.421
(0.25, −0.25, 0): −0.383 −0.244 −0.197 −0.132 −0.102 −0.032 0.007 0.042 0.079 0.096 0.180 0.241 0.319 0.348 0.407
(0.25, −0.083, 0): −0.424 −0.386 −0.348 −0.077 −0.034 0.053 0.076 0.140 0.209 0.221 0.252 0.257 0.357 0.407
(0.25, 0.083, 0): −0.424 −0.386 −0.348 −0.077 −0.034 0.053 0.076 0.140 0.209 0.221 0.252 0.257 0.357 0.407
(0.25, 0.25, 0): −0.383 −0.244 −0.197 −0.132 −0.102 −0.032 0.007 0.042 0.079 0.096 0.180 0.241 0.319 0.348 0.407
(0.25, 0.417, 0): −0.415 −0.383 −0.371 −0.352 −0.292 −0.089 −0.055 −0.034 0.057 0.098 0.113 0.140 0.143 0.157 0.210 0.280 0.297 0.315 0.348 0.367 0.410 0.421
(0.417, −0.417, 0): −0.424 −0.379 −0.344 −0.310 −0.273 −0.260 −0.162 −0.131 −0.043 −0.037 −0.003 0.032 0.045 0.067 0.074 0.126 0.179 0.218 0.254 0.283 0.294 0.401 0.412 0.421 0.438
(0.417, −0.25, 0): −0.415 −0.383 −0.371 −0.352 −0.292 −0.089 −0.055 −0.034 0.057 0.098 0.113 0.140 0.143 0.157 0.210 0.280 0.297 0.315 0.348 0.367 0.410 0.421
(0.417, −0.083, 0): −0.299 0.004 0.016 0.036 0.110 0.230 0.288 0.423
(0.417, 0.083, 0): −0.299 0.004 0.016 0.036 0.110 0.230 0.288 0.423
(0.417, 0.25, 0): −0.415 −0.383 −0.371 −0.352 −0.292 −0.089 −0.055 −0.034 0.057 0.098 0.113 0.140 0.143 0.157 0.210 0.280 0.297 0.315 0.348 0.367 0.410 0.421
(0.417, 0.417, 0): −0.424 −0.379 −0.344 −0.310 −0.273 −0.260 −0.162 −0.131 −0.043 −0.037 −0.003 0.032 0.045 0.067 0.074 0.126 0.179 0.218 0.254 0.283 0.294 0.401 0.412 0.421 0.438
```

With Gaussians of 0.15 eV this mesh has n = 18.3984 states per eV and spin, and its pairs of different states have the weight P = 329.7403 per eV².

As an example of the elements, these are the sizes in meV of pattern 1's ΔH among the levels nearest the Fermi level at (0.417, −0.417, 0), which lie at −0.043, −0.037, −0.003, 0.032, 0.045 and 0.067 eV:

```
Group 1
   1.15    0.80    0.38    1.27    1.06    1.27
   0.80    1.50    0.04    0.08    0.28    0.99
   0.38    0.04    0.85    0.05    0.16    0.84
   1.27    0.08    0.05    0.04    0.56    1.72
   1.06    0.28    0.16    0.56    1.61    0.11
   1.27    0.99    0.84    1.72    0.11    0.85
Group 2
   0.65    0.35    1.29    4.86    1.22    6.99
   0.35    0.75    1.28    2.61    0.39    2.65
   1.29    1.28    1.70    1.79    0.48    2.61
   4.86    2.61    1.79    0.21    2.25    4.43
   1.22    0.39    0.48    2.25    0.19    4.41
   6.99    2.65    2.61    4.43    4.41    1.01
Group 3
  15.13    5.14    6.67    3.29    2.91    3.73
   5.14   11.40    3.30    1.26    0.59    4.30
   6.67    3.30    0.54    1.83    1.18    5.34
   3.29    1.26    1.83    1.16    0.09    1.11
   2.91    0.59    1.18    0.09    0.33    0.72
   3.73    4.30    5.34    1.11    0.72   15.42
Group 4
  17.10    6.81   12.53    3.11    1.82    5.30
   6.81    0.42    1.79    1.60    1.77    5.32
  12.53    1.79   17.02    5.61    0.95    5.28
   3.11    1.60    5.61    1.49    0.17    1.34
   1.82    1.77    0.95    0.17    1.34    2.11
   5.30    5.32    5.28    1.34    2.11    0.03
Group 5
   9.44    2.44   15.35    3.14    2.03   13.44
   2.44    8.24    3.60    0.90    1.37   11.57
  15.35    3.60   17.56    5.37    1.18    5.92
   3.14    0.90    5.37    0.83    0.58    4.81
   2.03    1.37    1.18    0.58    0.89    1.69
  13.44   11.57    5.92    4.81    1.69    4.56
```

Pattern 1. VASP's last line for each group, forward and then reversed:

```
   1 F= -.12823114E+04 E0= -.12820899E+04  d E =-.442937E+00
   1 F= -.12823125E+04 E0= -.12820911E+04  d E =-.442804E+00
   1 F= -.12823046E+04 E0= -.12820833E+04  d E =-.442749E+00
   1 F= -.12823048E+04 E0= -.12820834E+04  d E =-.442776E+00
   1 F= -.12822771E+04 E0= -.12820542E+04  d E =-.445957E+00
   1 F= -.12822629E+04 E0= -.12820430E+04  d E =-.439869E+00
   1 F= -.12822100E+04 E0= -.12819894E+04  d E =-.441150E+00
   1 F= -.12821990E+04 E0= -.12819780E+04  d E =-.441896E+00
   1 F= -.12821754E+04 E0= -.12819534E+04  d E =-.444040E+00
   1 F= -.12821547E+04 E0= -.12819363E+04  d E =-.436950E+00
```

| Group | A² (meV) | DFT's work (meV) | S (meV²/eV²) | D (meV²) | Mean square (meV²) | Its λ |
| --- | --- | --- | --- | --- | --- | --- |
| 1 | 0.1381 | 1.33 | 253.724 | 0.908 | 0.773 | 0.1044 |
| 2 | 1.2369 | 14.09 | 1554.057 | 0.696 | 4.609 | 0.0688 |
| 3 | 2.6129 | 83.05 | 6929.335 | 56.425 | 21.904 | 0.1156 |
| 4 | 3.4757 | 217.73 | 17398.184 | 25.593 | 52.048 | 0.2010 |
| 5 | 6.1340 | 294.83 | 18147.588 | 95.642 | 56.058 | 0.1400 |

Pattern 2. VASP's last line for each group, forward and then reversed:

```
   1 F= -.12823119E+04 E0= -.12820906E+04  d E =-.442607E+00
   1 F= -.12823110E+04 E0= -.12820894E+04  d E =-.443277E+00
   1 F= -.12823047E+04 E0= -.12820832E+04  d E =-.442904E+00
   1 F= -.12823046E+04 E0= -.12820832E+04  d E =-.442764E+00
   1 F= -.12822830E+04 E0= -.12820612E+04  d E =-.443478E+00
   1 F= -.12822746E+04 E0= -.12820538E+04  d E =-.441680E+00
   1 F= -.12821996E+04 E0= -.12819799E+04  d E =-.439441E+00
   1 F= -.12822085E+04 E0= -.12819902E+04  d E =-.436739E+00
   1 F= -.12821247E+04 E0= -.12819041E+04  d E =-.441353E+00
   1 F= -.12821275E+04 E0= -.12819079E+04  d E =-.439090E+00
```

| Group | A² (meV) | DFT's work (meV) | S (meV²/eV²) | D (meV²) | Mean square (meV²) | Its λ |
| --- | --- | --- | --- | --- | --- | --- |
| 1 | 0.1961 | 2.17 | 298.005 | 1.043 | 0.907 | 0.0863 |
| 2 | 1.1984 | 15.89 | 1373.334 | 0.615 | 4.072 | 0.0627 |
| 3 | 2.3273 | 66.23 | 4554.419 | 21.939 | 14.017 | 0.0831 |
| 4 | 3.8166 | 218.11 | 28787.117 | 20.484 | 85.559 | 0.3009 |
| 5 | 7.3387 | 373.73 | 19866.288 | 124.628 | 61.891 | 0.1292 |

Pattern 3. VASP's last line for each group, forward and then reversed:

```
   1 F= -.12823126E+04 E0= -.12820912E+04  d E =-.442654E+00
   1 F= -.12823115E+04 E0= -.12820901E+04  d E =-.442888E+00
   1 F= -.12823084E+04 E0= -.12820869E+04  d E =-.442874E+00
   1 F= -.12823082E+04 E0= -.12820867E+04  d E =-.443109E+00
   1 F= -.12822810E+04 E0= -.12820589E+04  d E =-.444229E+00
   1 F= -.12822660E+04 E0= -.12820455E+04  d E =-.441103E+00
   1 F= -.12822356E+04 E0= -.12820151E+04  d E =-.440815E+00
   1 F= -.12822379E+04 E0= -.12820173E+04  d E =-.441093E+00
   1 F= -.12821748E+04 E0= -.12819524E+04  d E =-.444691E+00
   1 F= -.12821668E+04 E0= -.12819478E+04  d E =-.437994E+00
```

| Group | A² (meV) | DFT's work (meV) | S (meV²/eV²) | D (meV²) | Mean square (meV²) | Its λ |
| --- | --- | --- | --- | --- | --- | --- |
| 1 | 0.1099 | 1.57 | 174.239 | 0.776 | 0.535 | 0.0907 |
| 2 | 0.6642 | 9.23 | 727.707 | 0.438 | 2.161 | 0.0600 |
| 3 | 2.5447 | 76.39 | 5307.565 | 25.777 | 16.336 | 0.0885 |
| 4 | 2.6711 | 151.86 | 19684.461 | 10.296 | 58.409 | 0.2935 |
| 5 | 5.4930 | 285.21 | 15073.804 | 47.735 | 45.769 | 0.1276 |

Here N = 1 × 19.7588 = 19.7588 per eV, which is kept at every width. Averaged over the patterns:

| Group | r | Frequency times √r (THz) | λ at 0.05 eV | λ at 0.1 eV | λ at 0.15 eV | λ at 0.2 eV | λ at 0.3 eV |
| --- | --- | --- | --- | --- | --- | --- | --- |
| 1 | 1.059 | 0.69 | 0.0862 | 0.0877 | 0.0938 | 0.0975 | 0.0996 |
| 2 | 1.071 | 1.66 | 0.0534 | 0.0600 | 0.0638 | 0.0665 | 0.0654 |
| 3 | 1.433 | 3.38 | 0.1230 | 0.1041 | 0.0957 | 0.0939 | 0.1016 |
| 4 | 1.472 | 5.36 | 0.2453 | 0.2455 | 0.2651 | 0.2759 | 0.2851 |
| 5 | 1.290 | 6.92 | 0.1866 | 0.1423 | 0.1323 | 0.1310 | 0.1346 |
| Sum |  |  | 0.6944 | 0.6397 | 0.6508 | 0.6647 | 0.6864 |

### The coupling and the temperature

| Gaussians' width (eV) | States per eV and atom at the Fermi level | λ in 42 atoms, at a fixed density of states |
| --- | --- | --- |
| 0.05 | 0.9409 | 0.694 |
| 0.1 | 0.8828 | 0.640 |
| 0.15 | 0.8522 | 0.651 |
| 0.2 | 0.8372 | 0.665 |
| 0.3 | 0.8271 | 0.686 |

The main supercell's patterns give 0.630, 0.662 and 0.660 at 0.15 eV, and their mean is λ = 0.651. Each group's standard deviation over the patterns, as a share of its mean, is 0.10, 0.07, 0.18, 0.21 and 0.05. Times its part of λ and over √3, these give 0.0055, 0.0026, 0.0101, 0.0321 and 0.0039, which in quadrature are the sampling error. The other errors are the average's largest change over the widths at which its mesh keeps half its density of states, and the density of states' error, given above:

| Sampling | Difference from the smaller cell, its sampling included | Gaussians' width in the average | In the density of states | In quadrature |
| --- | --- | --- | --- | --- |
| 0.034 | not tested | 0.044 | 0.006 | 0.056 |

At 47.99 K for each THz the groups' frequencies are 33, 80, 162, 257 and 332 K. Weighted by their parts of λ, their logarithmic mean is ω_log = 168 K and their root mean square is ω₂ = 232 K.

Allen and Dynes's formula is Tc = f₁ f₂ (ω_log/1.2) exp[−1.04 (1 + λ)/(λ − μ* (1 + 0.62 λ))], with f₁ = [1 + (λ/(2.46 (1 + 3.8 μ*)))^(3/2)]^(1/3) and f₂ = 1 + (ω₂/ω_log − 1) λ²/(λ² + (1.82 (1 + 6.3 μ*) ω₂/ω_log)²). It is zero where the denominator isn't positive. For μ* = 0.1 the denominator is 0.510, f₁ = 1.027 and f₂ = 1.009. In K, at λ and at the two ends of its bar:

| Coulomb repulsion μ*, a setting | At λ = 0.65 | At λ = 0.59 | At λ = 0.71 |
| --- | --- | --- | --- |
| 0 | 10.7 | 9.1 | 12.2 |
| 0.1 | 5.0 | 3.9 | 6.2 |
| 0.13 | 3.7 | 2.7 | 4.8 |
| 0.16 | 2.6 | 1.7 | 3.5 |

The electrons' heat capacity is γT, with γ = (π²k²/3) × 0.9409 per eV and atom × (1 + λ) = 3.661 mJ/K² for a mole of atoms.

The density's relative error, 0.010, moves both factors, and λ's other errors come to 0.056, so γ's bar is 2.218 × √(0.056² + [0.010 × (1 + 2λ)]²) = 0.133 mJ/K².

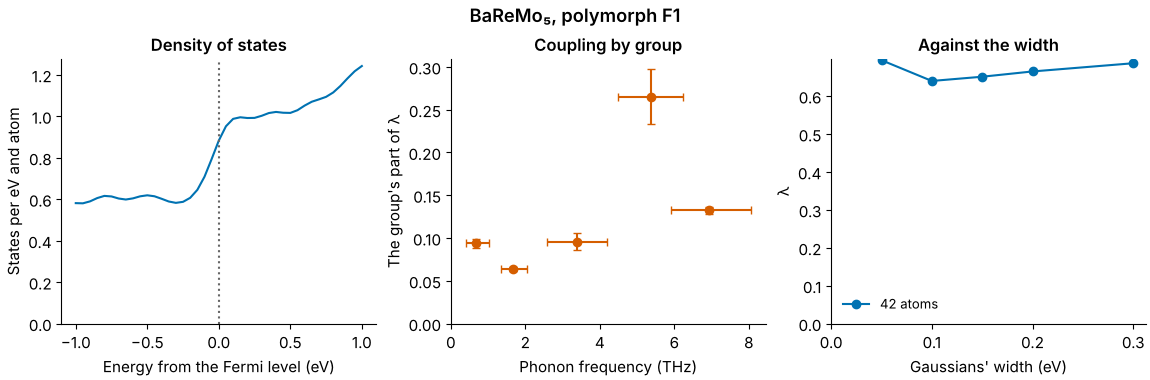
The density of states of both spins, with Gaussians of 0.1 eV (left). Each group of phonons' part of the coupling λ in the main supercell, with its range of frequencies and its sampling error (middle). The whole of λ against the width of the Gaussians that stand for the Fermi surface, at a fixed density of states (right).

### Limits

The supercell is the primitive cell, so only the phonons at Γ are sampled, and no acoustic ones. No bar covers that, and it may be the largest error.

A supercell of 84 atoms was begun, but no pattern of it ended, so λ's change with the cell's size is untested.

The Coulomb repulsion μ* wasn't calculated, so the temperature is given for several settings, and always with the same mean phonon.

Every mode takes its group's mean correction to the stiffness, though the coupling itself softens the modes that couple most. Using the mean therefore tends to underestimate λ, which no bar covers.

The theory is isotropic and harmonic. Spin polarisation, spin fluctuations and spin–orbit coupling are left out, and no bar covers those or the functional's error.

Relaxed in PET-MAD the atoms moved by up to 0.21 Å, so its curvatures were taken at DFT's positions.

### The polymorph's orderings together

The coupling in each ordering, from its own calculation, and their mean with the weights of 300 K (the mean's bar is the weighted mean of theirs; the spread is their weighted standard deviation, which includes sampling and any difference in size, and is no error bar)
| Ordering | Weight (%) | λ | Its error bar | Logarithmic mean phonon (K) | Atoms in its supercell |
| --- | --- | --- | --- | --- | --- |
| F1-1 | 65 | 0.651 | ±0.056 | 168 | 42 |
| F1-345 | 33 | 0.662 | ±0.052 | 169 | 42 |
| Weighted mean | 98 | 0.655 | ±0.055 | 168 |  |
| Spread |  | 0.005 |  | 0 |  |

### Wall time and hardware

Phonons by finite displacements in PET-MAD, supercells of 84 and 42 atoms: 94 s of wall time on 16 virtual x86-64 CPUs (AMD EPYC), loading included
VASP, r²SCAN+rVV10, 42 atoms on 61 wave vectors: 11988 s of wall time on 60 virtual x86-64 CPUs
VASP, r²SCAN+rVV10, displaced supercell of 42 atoms on 18 wave vectors: a median of 692 s of wall time each over 30 runs, on 60 virtual x86-64 CPUs
